# The search for the structures of Sr2CdSi6Pb3O18

The nominal charges in Sr2CdSi6Pb3O18 are Sr +2, Cd +2, Si +4, Pb +2 and O -2. A search relaxed 35681 starts, in cells of up to 60 atoms, and found 3844 distinct states, numbered from the lowest. These energies come from a learned interatomic potential, not from DFT, and are for static structures at zero pressure. They are in meV per atom above the lowest state. A structure is given by its space group, its conventional cell in Å and degrees, and one atom of each site, with its Wyckoff position and fractional coordinates. Wave vectors and meshes refer to the primitive cell that was calculated, which isn't always the one printed. An atom's neighbours are those within 1.2 times the distance of its nearest, with each distance scaled by the two atoms' covalent radii, and any within the sum of those radii.

## The course of the search

Of the states, 77 lie within 5 meV/atom of the lowest, 236 within 10, 836 within 25, 2222 within 50 and 3130 within 100. After the first search, 3 more lineages each began from starts of their own, and then all were merged. Before the merger the first search ended at +17.4 meV/atom, and the others at +23.2, +0.1 and +3.1. No start reached the lowest state directly: it came from changing or reordering another, so a lower state may well exist. Within 50 meV/atom of it, starts reached 2217 states, 1549 of them only once and 211 twice. By the Chao1 estimate about 5655 more in that range were missed.

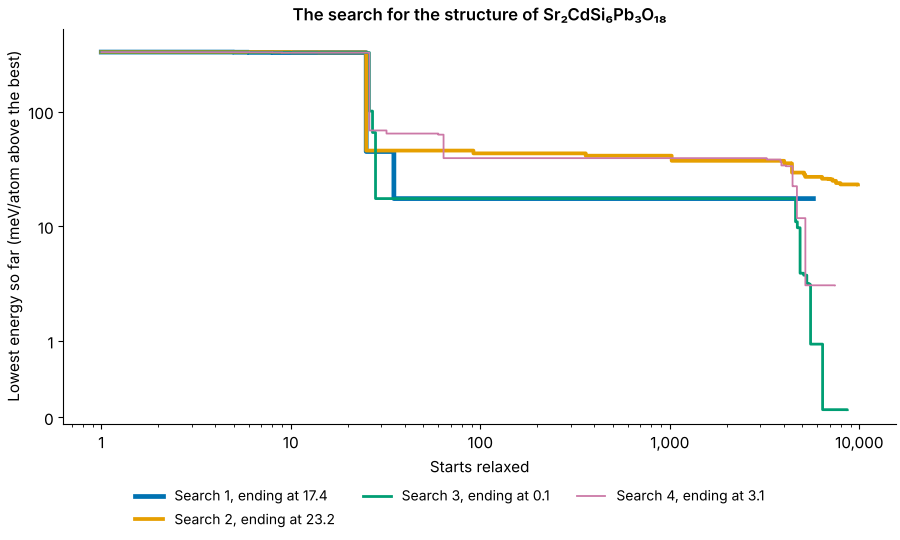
The lowest energy against the number of starts in 4 independent searches, which ended at 17.4, 23.2, 0.1 and 3.1 meV/atom above the lowest state. They were then merged, and 3,960 more starts, not shown, lowered it by 0.1 meV/atom. The energy axis is linear up to 1 meV/atom and logarithmic above.

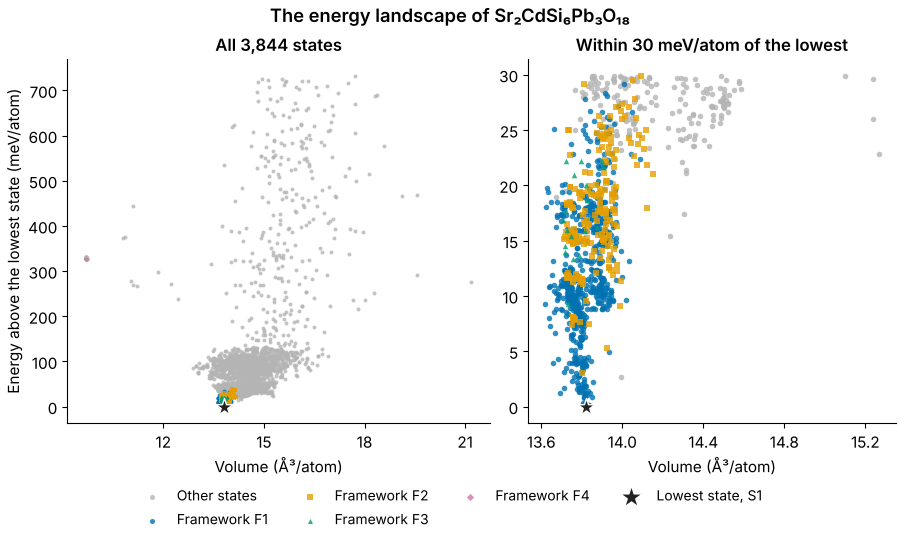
The energy and volume of the 3,844 states that the search relaxed fully, of which 1,014 lie within 30 meV/atom of the lowest. The lowest, S1, has space group P-1 and 13.82 Å³/atom. Only the lower starts were followed to the end, so high states are under-counted. A framework's colour marks any state that loosely matches its geometry, in a cell of any size.

## The low-lying structures

S1, with 60 atoms in the cell that was calculated:
P-1; a 8.430, b 9.665, c 10.901, α 108.1, β 90.2, γ 100.3
Sr 2i 0.004 0.003 0.752
Sr 2i 0.676 0.658 0.240
Cd 2i 0.171 0.660 0.734
Si 2i 0.523 0.708 0.952
Si 2i 0.867 0.712 0.956
Si 2i 0.748 0.987 0.982
Si 2i 0.977 0.300 0.534
Si 2i 0.637 0.288 0.523
Si 2i 0.243 0.981 0.484
Pb 2i 0.312 0.340 0.413
Pb 2i 0.186 0.656 0.065
Pb 2i 0.532 0.002 0.247
O 2i 0.180 0.620 0.421
O 2i 0.354 0.617 0.873
O 2i 0.777 0.099 0.899
O 2i 0.004 0.628 0.883
O 2i 0.007 0.738 0.619
O 2i 0.499 0.376 0.589
O 2i 0.068 0.860 0.434
O 2i 0.879 0.875 0.932
O 2i 0.239 0.941 0.864
O 2i 0.619 0.261 0.369
O 2i 0.499 0.270 0.898
O 2i 0.891 0.733 0.108
O 2i 0.623 0.129 0.553
O 2i 0.679 0.627 0.902
O 2i 0.857 0.599 0.391
O 2i 0.257 0.089 0.398
O 2i 0.572 0.872 0.931
O 2i 0.744 0.939 0.362
Sr has 6 or 8 O at 2.44–2.87 Å; Cd has 6 O at 2.21–2.60 Å; Si has 4 O at 1.60–1.68 Å; Pb has 4 or 5 O at 2.24–2.81 Å (uncounted ones from 2.72).
Volume 13.82 Å³/atom. Energy 0.0 meV/atom.
By those neighbours, the Sr polyhedra share edges with one another and form isolated groups; no two Cd share an anion; the Si polyhedra share corners with one another and form isolated groups; the Pb polyhedra share corners with one another and form isolated groups. All the bonds between cations and anions together form a three-dimensional network.

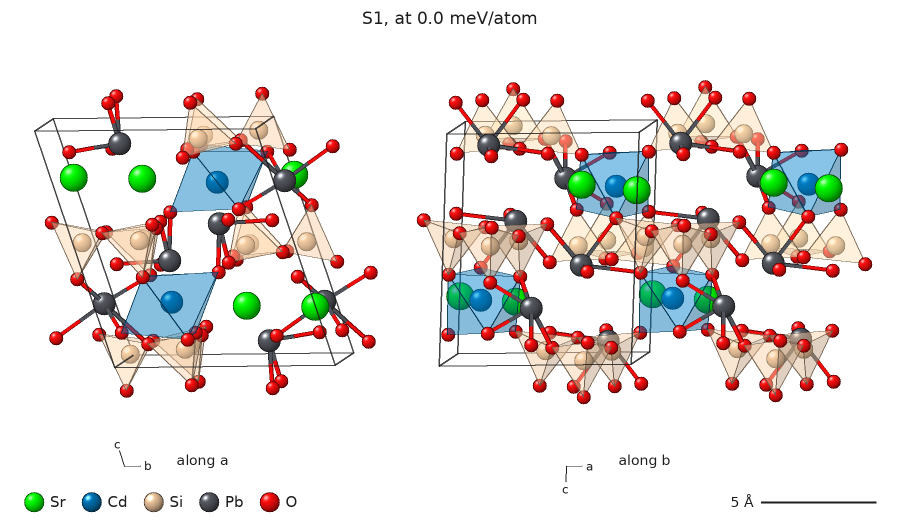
S1, at 0.0 meV/atom, seen along a (left) and along b (right), with its conventional cell outlined. Polyhedra are drawn round Cd and Si, and the bonds of Sr are left out.

S2, with 60 atoms in the cell that was calculated:
P-1; a 6.884, b 9.678, c 13.780, α 87.2, β 75.5, γ 69.2
Sr 2i 0.683 0.348 0.718
Sr 2i 0.136 0.002 0.129
Cd 2i 0.195 0.340 0.217
Si 2i 0.185 0.301 0.787
Si 2i 0.895 0.289 0.441
Si 2i 0.868 0.011 0.379
Si 2i 0.283 0.711 0.725
Si 2i 0.374 0.285 0.955
Si 2i 0.330 0.019 0.883
Pb 2i 0.786 0.662 0.446
Pb 2i 0.624 0.997 0.641
Pb 2i 0.295 0.659 0.949
O 2i 0.716 0.374 0.376
O 2i 0.989 0.405 0.743
O 2i 0.752 0.901 0.432
O 2i 0.857 0.377 0.543
O 2i 0.486 0.622 0.770
O 2i 0.403 0.263 0.699
O 2i 0.716 0.123 0.310
O 2i 0.866 0.128 0.464
O 2i 0.893 0.067 0.689
O 2i 0.867 0.733 0.627
O 2i 0.206 0.376 0.887
O 2i 0.213 0.910 0.937
O 2i 0.340 0.368 0.059
O 2i 0.936 0.267 0.189
O 2i 0.159 0.141 0.826
O 2i 0.334 0.125 0.974
O 2i 0.433 0.055 0.187
O 2i 0.385 0.740 0.108
Sr has 6 or 8 O at 2.42–2.78 Å; Cd has 5 O at 2.20–2.40 Å; Si has 4 O at 1.59–1.67 Å; Pb has 4 or 5 O at 2.25–2.69 Å.
Volume 13.84 Å³/atom. Energy +0.1 meV/atom.
By those neighbours, the Sr polyhedra share edges with one another and form isolated groups; no two Cd share an anion; the Si polyhedra share corners with one another and form isolated groups; the Pb polyhedra share corners with one another and form isolated groups. All the bonds between cations and anions together form a three-dimensional network.

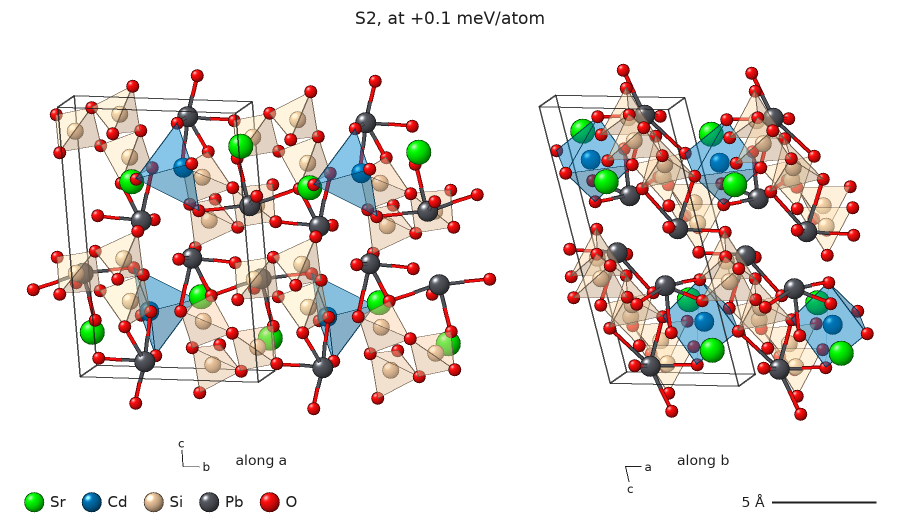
S2, at +0.1 meV/atom, seen along a (left) and along b (right), with its conventional cell outlined. Polyhedra are drawn round Cd and Si, and the bonds of Sr are left out.

S3, with 60 atoms in the cell that was calculated:
P1; a 8.431, b 9.671, c 10.885, α 104.5, β 90.3, γ 104.5
Sr 0.643 0.096 0.301
Sr 0.804 0.751 0.638
Sr 0.145 0.100 0.801
Sr 0.998 0.446 0.961
Cd 0.494 0.434 0.454
Cd 0.309 0.761 0.145
Si 0.476 0.794 0.433
Si 0.141 0.807 0.430
Si 0.895 0.088 0.063
Si 0.405 0.119 0.045
Si 0.330 0.403 0.163
Si 0.662 0.386 0.172
Si 0.989 0.813 0.948
Si 0.645 0.810 0.949
Si 0.392 0.075 0.555
Si 0.899 0.106 0.538
Si 0.815 0.385 0.648
Si 0.157 0.381 0.652
Pb 0.012 0.441 0.309
Pb 0.789 0.751 0.290
Pb 0.677 0.097 0.800
Pb 0.497 0.432 0.786
Pb 0.304 0.763 0.813
Pb 0.180 0.097 0.299
O 0.280 0.715 0.440
O 0.527 0.479 0.158
O 0.593 0.696 0.460
O 0.920 0.197 0.202
O 0.961 0.717 0.450
O 0.693 0.478 0.618
O 0.022 0.838 0.809
O 0.843 0.474 0.148
O 0.018 0.976 0.051
O 0.293 0.242 0.052
O 0.203 0.963 0.543
O 0.378 0.038 0.158
O 0.667 0.361 0.312
O 0.295 0.368 0.299
O 0.140 0.837 0.291
O 0.366 0.011 0.904
O 0.918 0.162 0.945
O 0.595 0.227 0.063
O 0.793 0.727 0.956
O 0.012 0.467 0.643
O 0.111 0.720 0.981
O 0.418 0.183 0.696
O 0.465 0.726 0.979
O 0.213 0.503 0.136
O 0.511 0.830 0.297
O 0.337 0.463 0.618
O 0.509 0.956 0.542
O 0.782 0.223 0.543
O 0.710 0.972 0.054
O 0.877 0.033 0.656
O 0.177 0.364 0.794
O 0.783 0.357 0.787
O 0.628 0.831 0.808
O 0.860 0.995 0.399
O 0.417 0.155 0.442
O 0.087 0.217 0.552
Sr has 6 or 8 O at 2.43–2.89 Å; Cd has 6 O at 2.23–2.58 Å; Si has 4 O at 1.59–1.67 Å; Pb has 4 or 5 O at 2.28–2.84 Å (uncounted ones from 2.82).
Volume 13.83 Å³/atom. Energy +0.2 meV/atom.
By those neighbours, the Sr polyhedra share edges with one another and form isolated groups; no two Cd share an anion; the Si polyhedra share corners with one another and form isolated groups; the Pb polyhedra share corners and edges with one another and form isolated groups. All the bonds between cations and anions together form a three-dimensional network.

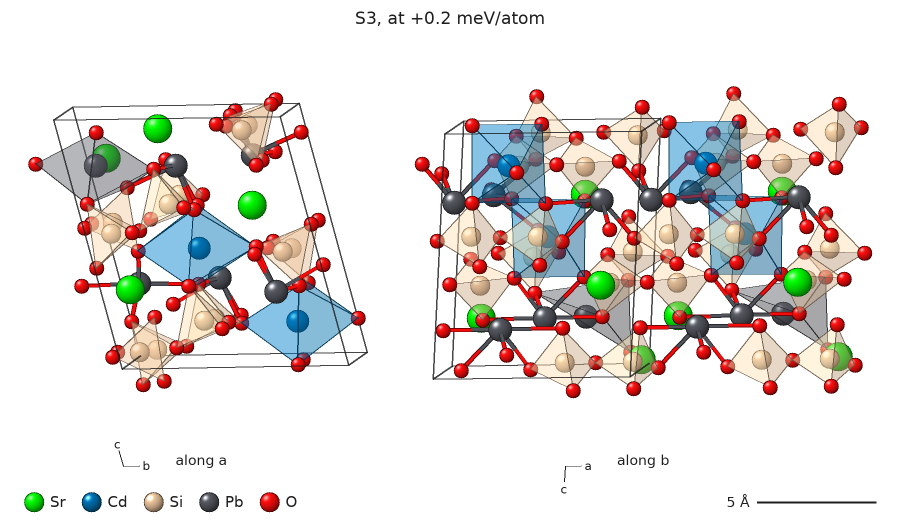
S3, at +0.2 meV/atom, seen along a (left) and along b (right), with its conventional cell outlined. Polyhedra are drawn round Cd, Si and Pb where four to nine neighbours enclose it, and the bonds of Sr are left out.

S4, with 60 atoms in the cell that was calculated:
P1; a 8.432, b 9.673, c 10.884, α 104.5, β 90.2, γ 104.5
Sr 0.805 0.749 0.637
Sr 0.148 0.098 0.799
Sr 0.157 0.099 0.298
Sr 0.000 0.444 0.960
Cd 0.492 0.435 0.453
Cd 0.307 0.762 0.144
Si 0.472 0.791 0.435
Si 0.139 0.807 0.427
Si 0.901 0.088 0.061
Si 0.406 0.119 0.043
Si 0.326 0.401 0.164
Si 0.660 0.387 0.169
Si 0.990 0.811 0.948
Si 0.647 0.811 0.948
Si 0.394 0.074 0.554
Si 0.906 0.106 0.536
Si 0.816 0.383 0.648
Si 0.159 0.382 0.650
Pb 0.011 0.443 0.308
Pb 0.788 0.753 0.289
Pb 0.619 0.097 0.300
Pb 0.682 0.096 0.798
Pb 0.500 0.431 0.785
Pb 0.308 0.762 0.812
O 0.275 0.715 0.440
O 0.523 0.479 0.158
O 0.589 0.693 0.462
O 0.941 0.198 0.199
O 0.958 0.717 0.449
O 0.693 0.475 0.617
O 0.022 0.838 0.810
O 0.841 0.475 0.147
O 0.021 0.973 0.054
O 0.292 0.240 0.052
O 0.204 0.965 0.540
O 0.381 0.039 0.157
O 0.662 0.359 0.309
O 0.291 0.363 0.299
O 0.137 0.836 0.288
O 0.367 0.011 0.903
O 0.923 0.162 0.943
O 0.596 0.229 0.059
O 0.794 0.727 0.956
O 0.012 0.467 0.642
O 0.111 0.717 0.979
O 0.420 0.183 0.695
O 0.467 0.730 0.980
O 0.210 0.500 0.138
O 0.507 0.825 0.298
O 0.338 0.467 0.619
O 0.508 0.954 0.543
O 0.785 0.220 0.545
O 0.715 0.975 0.048
O 0.883 0.033 0.654
O 0.176 0.360 0.791
O 0.783 0.358 0.788
O 0.627 0.827 0.805
O 0.881 0.996 0.397
O 0.420 0.155 0.441
O 0.092 0.221 0.545
Sr has 6 or 8 O at 2.42–2.89 Å; Cd has 6 O at 2.23–2.59 Å; Si has 4 O at 1.59–1.67 Å; Pb has 4 or 5 O at 2.28–2.86 Å (uncounted ones from 2.83).
Volume 13.83 Å³/atom. Energy +0.2 meV/atom.
By those neighbours, the Sr polyhedra share edges with one another and form isolated groups; no two Cd share an anion; the Si polyhedra share corners with one another and form isolated groups; the Pb polyhedra share corners and edges with one another and form isolated groups. All the bonds between cations and anions together form a three-dimensional network.

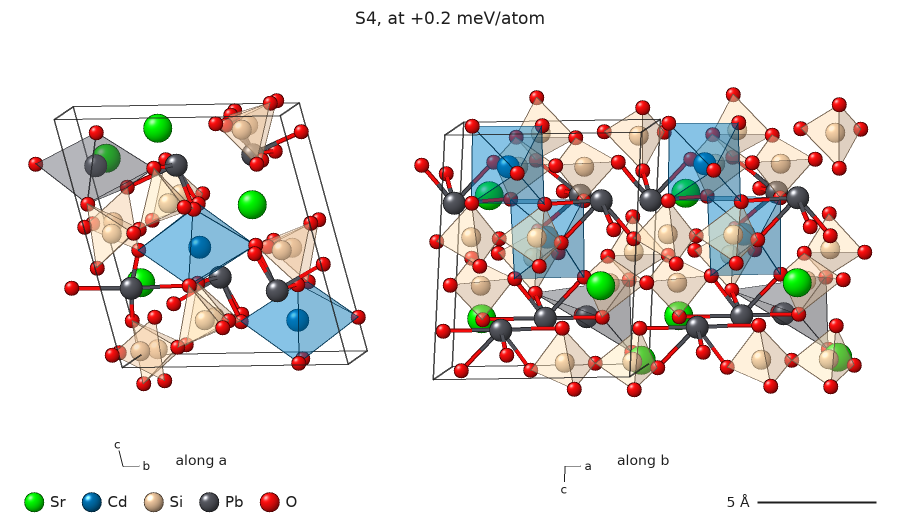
S4, at +0.2 meV/atom, seen along a (left) and along b (right), with its conventional cell outlined. Polyhedra are drawn round Cd, Si and Pb where four to nine neighbours enclose it, and the bonds of Sr are left out.

S5, with 60 atoms in the cell that was calculated:
P1; a 8.428, b 9.675, c 10.902, α 108.2, β 90.2, γ 100.4
Sr 0.415 0.106 0.857
Sr 0.913 0.102 0.352
Sr 0.084 0.761 0.346
Sr 0.733 0.448 0.866
Cd 0.581 0.765 0.840
Cd 0.231 0.442 0.371
Si 0.927 0.814 0.061
Si 0.271 0.814 0.059
Si 0.157 0.091 0.087
Si 0.662 0.116 0.122
Si 0.383 0.406 0.642
Si 0.042 0.392 0.627
Si 0.432 0.804 0.572
Si 0.772 0.813 0.581
Si 0.655 0.084 0.588
Si 0.166 0.123 0.621
Si 0.884 0.396 0.155
Si 0.540 0.390 0.147
Pb 0.722 0.443 0.518
Pb 0.585 0.759 0.171
Pb 0.381 0.105 0.354
Pb 0.223 0.447 0.040
Pb 0.097 0.763 0.693
Pb 0.879 0.102 0.857
O 0.587 0.723 0.526
O 0.225 0.484 0.685
O 0.759 0.722 0.982
O 0.186 0.202 0.004
O 0.408 0.730 0.987
O 0.053 0.488 0.232
O 0.414 0.840 0.726
O 0.906 0.480 0.695
O 0.480 0.965 0.544
O 0.339 0.245 0.672
O 0.285 0.976 0.035
O 0.650 0.043 0.968
O 0.022 0.366 0.475
O 0.904 0.371 0.003
O 0.296 0.834 0.211
O 0.646 0.004 0.205
O 0.173 0.163 0.242
O 0.030 0.232 0.656
O 0.081 0.730 0.009
O 0.728 0.476 0.203
O 0.264 0.705 0.497
O 0.685 0.191 0.501
O 0.908 0.723 0.516
O 0.550 0.506 0.716
O 0.908 0.839 0.213
O 0.401 0.472 0.222
O 0.979 0.978 0.040
O 0.836 0.233 0.178
O 0.788 0.971 0.547
O 0.151 0.043 0.467
O 0.515 0.373 0.997
O 0.397 0.368 0.487
O 0.789 0.844 0.735
O 0.152 0.014 0.707
O 0.669 0.165 0.742
O 0.529 0.225 0.165
Sr has 6 or 8 O at 2.44–2.91 Å; Cd has 6 O at 2.23–2.58 Å; Si has 4 O at 1.60–1.67 Å; Pb has 4 or 5 O at 2.24–2.85 Å (uncounted ones from 2.84).
Volume 13.81 Å³/atom. Energy +0.2 meV/atom.
By those neighbours, the Sr polyhedra share edges with one another and form isolated groups; no two Cd share an anion; the Si polyhedra share corners with one another and form isolated groups; the Pb polyhedra share corners with one another and form isolated groups. All the bonds between cations and anions together form a three-dimensional network.

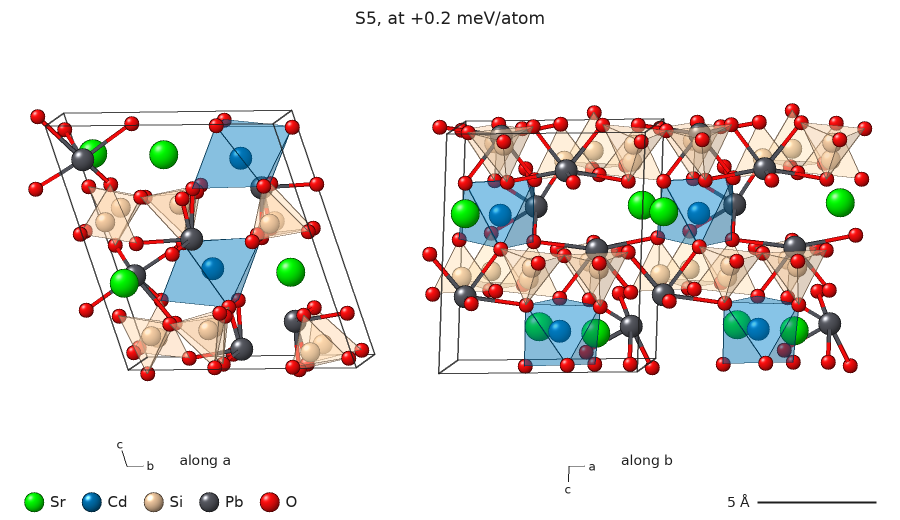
S5, at +0.2 meV/atom, seen along a (left) and along b (right), with its conventional cell outlined. Polyhedra are drawn round Cd and Si, and the bonds of Sr are left out.

S6, with 60 atoms in the cell that was calculated:
P-1; a 8.428, b 9.681, c 10.900, α 108.3, β 90.2, γ 100.5
Sr 2i 0.503 0.998 0.247
Sr 2i 0.675 0.656 0.239
Cd 2i 0.179 0.662 0.735
Si 2i 0.520 0.710 0.954
Si 2i 0.863 0.711 0.955
Si 2i 0.747 0.988 0.983
Si 2i 0.974 0.301 0.535
Si 2i 0.634 0.290 0.524
Si 2i 0.247 0.980 0.483
Pb 2i 0.313 0.339 0.412
Pb 2i 0.176 0.656 0.065
Pb 2i 0.031 0.998 0.750
O 2i 0.182 0.618 0.420
O 2i 0.352 0.617 0.876
O 2i 0.763 0.099 0.900
O 2i 0.002 0.630 0.881
O 2i 0.010 0.735 0.619
O 2i 0.499 0.381 0.591
O 2i 0.072 0.860 0.437
O 2i 0.877 0.876 0.936
O 2i 0.238 0.939 0.863
O 2i 0.614 0.260 0.371
O 2i 0.497 0.263 0.894
O 2i 0.890 0.726 0.105
O 2i 0.619 0.133 0.557
O 2i 0.674 0.627 0.903
O 2i 0.857 0.600 0.391
O 2i 0.276 0.088 0.397
O 2i 0.570 0.873 0.930
O 2i 0.738 0.939 0.363
Sr has 6 or 8 O at 2.44–2.90 Å; Cd has 6 O at 2.24–2.56 Å; Si has 4 O at 1.60–1.67 Å; Pb has 4 or 5 O at 2.24–2.86 Å (uncounted ones from 2.72).
Volume 13.81 Å³/atom. Energy +0.3 meV/atom.
By those neighbours, the Sr polyhedra share edges with one another and form isolated groups; no two Cd share an anion; the Si polyhedra share corners with one another and form isolated groups; the Pb polyhedra share corners with one another and form isolated groups. All the bonds between cations and anions together form a three-dimensional network.

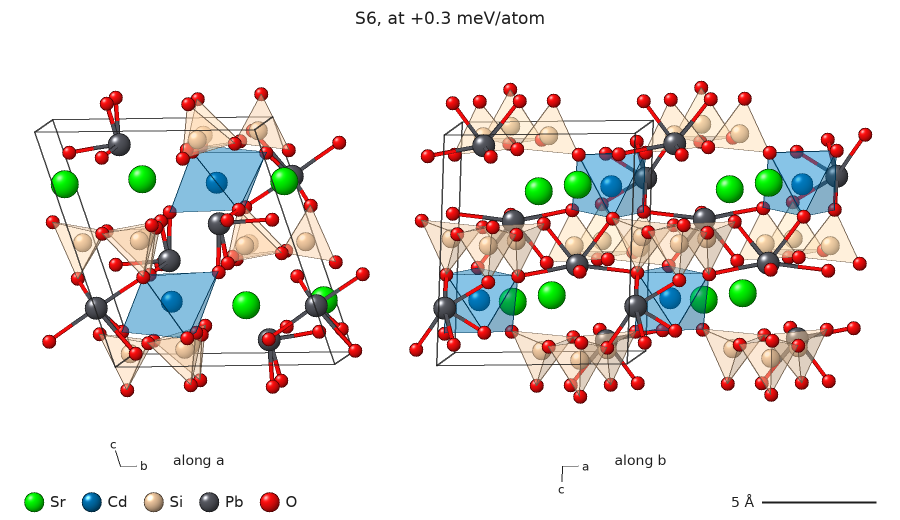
S6, at +0.3 meV/atom, seen along a (left) and along b (right), with its conventional cell outlined. Polyhedra are drawn round Cd and Si, and the bonds of Sr are left out.

S7, with 60 atoms in the cell that was calculated:
P1; a 8.426, b 9.716, c 10.844, α 104.8, β 90.2, γ 104.5
Sr 0.642 0.094 0.301
Sr 0.655 0.093 0.799
Sr 0.802 0.751 0.639
Sr 0.139 0.098 0.800
Cd 0.494 0.434 0.454
Cd 0.307 0.756 0.146
Si 0.474 0.793 0.436
Si 0.140 0.807 0.431
Si 0.895 0.093 0.063
Si 0.406 0.121 0.042
Si 0.328 0.402 0.162
Si 0.661 0.385 0.170
Si 0.989 0.816 0.949
Si 0.644 0.813 0.949
Si 0.392 0.073 0.558
Si 0.898 0.103 0.537
Si 0.811 0.381 0.649
Si 0.156 0.378 0.652
Pb 0.014 0.441 0.312
Pb 0.789 0.750 0.289
Pb 0.496 0.433 0.788
Pb 0.299 0.759 0.815
Pb 0.180 0.096 0.298
Pb 0.991 0.439 0.959
O 0.278 0.715 0.441
O 0.525 0.478 0.157
O 0.590 0.693 0.461
O 0.919 0.199 0.204
O 0.959 0.717 0.450
O 0.693 0.477 0.618
O 0.023 0.837 0.809
O 0.843 0.475 0.151
O 0.018 0.981 0.050
O 0.292 0.241 0.050
O 0.202 0.962 0.545
O 0.380 0.042 0.156
O 0.661 0.356 0.309
O 0.293 0.367 0.299
O 0.140 0.837 0.292
O 0.374 0.013 0.900
O 0.917 0.168 0.946
O 0.596 0.229 0.056
O 0.794 0.732 0.957
O 0.009 0.463 0.648
O 0.117 0.730 0.984
O 0.423 0.180 0.700
O 0.467 0.728 0.981
O 0.211 0.501 0.138
O 0.509 0.830 0.300
O 0.334 0.461 0.618
O 0.507 0.954 0.548
O 0.781 0.220 0.542
O 0.710 0.976 0.054
O 0.875 0.030 0.654
O 0.181 0.359 0.794
O 0.770 0.351 0.786
O 0.625 0.834 0.808
O 0.859 0.994 0.396
O 0.417 0.152 0.444
O 0.086 0.215 0.550
Sr has 6 or 8 O at 2.44–2.87 Å; Cd has 6 O at 2.23–2.67 Å; Si has 4 O at 1.59–1.68 Å; Pb has 4 to 6 O at 2.27–2.71 Å.
Volume 13.81 Å³/atom. Energy +0.8 meV/atom.
By those neighbours, the Sr polyhedra share edges with one another and form isolated groups and chains; no two Cd share an anion; the Si polyhedra share corners with one another and form isolated groups; the Pb polyhedra share corners and edges with one another and form isolated groups and chains. All the bonds between cations and anions together form a three-dimensional network.

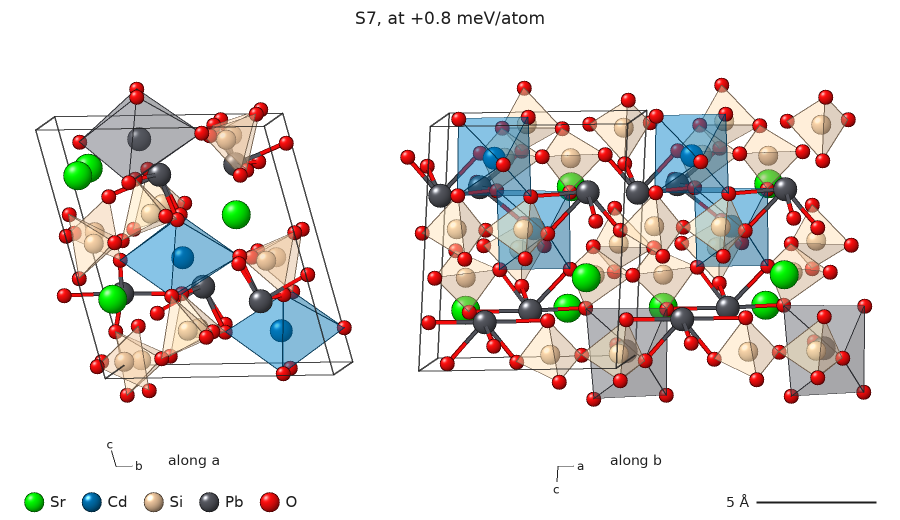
S7, at +0.8 meV/atom, seen along a (left) and along b (right), with its conventional cell outlined. Polyhedra are drawn round Cd, Si and Pb where four to nine neighbours enclose it, and the bonds of Sr are left out.

S8, with 60 atoms in the cell that was calculated:
P-1; a 8.439, b 9.696, c 10.877, α 104.8, β 90.3, γ 104.5
Sr 2i 0.994 0.000 0.748
Sr 2i 0.159 0.659 0.094
Cd 2i 0.654 0.652 0.591
Si 2i 0.327 0.702 0.403
Si 2i 0.987 0.713 0.397
Si 2i 0.750 0.985 0.006
Si 2i 0.167 0.294 0.117
Si 2i 0.502 0.287 0.119
Si 2i 0.245 0.983 0.513
Pb 2i 0.852 0.338 0.254
Pb 2i 0.642 0.659 0.259
Pb 2i 0.470 0.004 0.255
O 2i 0.129 0.625 0.405
O 2i 0.362 0.377 0.108
O 2i 0.444 0.604 0.433
O 2i 0.789 0.092 0.148
O 2i 0.807 0.629 0.426
O 2i 0.861 0.736 0.745
O 2i 0.683 0.373 0.095
O 2i 0.866 0.867 0.993
O 2i 0.056 0.874 0.504
O 2i 0.227 0.936 0.108
O 2i 0.508 0.264 0.261
O 2i 0.974 0.736 0.256
O 2i 0.438 0.127 0.012
O 2i 0.954 0.612 0.910
O 2i 0.271 0.095 0.652
O 2i 0.368 0.733 0.266
O 2i 0.360 0.865 0.509
O 2i 0.730 0.946 0.605
Sr has 6 or 8 O at 2.41–2.89 Å; Cd has 5 O at 2.22–2.36 Å; Si has 4 O at 1.60–1.67 Å; Pb has 4 or 5 O at 2.26–2.77 Å (uncounted ones from 2.72).
Volume 13.85 Å³/atom. Energy +0.9 meV/atom.
By those neighbours, the Sr polyhedra share edges with one another and form isolated groups; the Cd polyhedra share edges with one another and form isolated groups; the Si polyhedra share corners with one another and form isolated groups; the Pb polyhedra share corners with one another and form isolated groups. All the bonds between cations and anions together form a three-dimensional network.

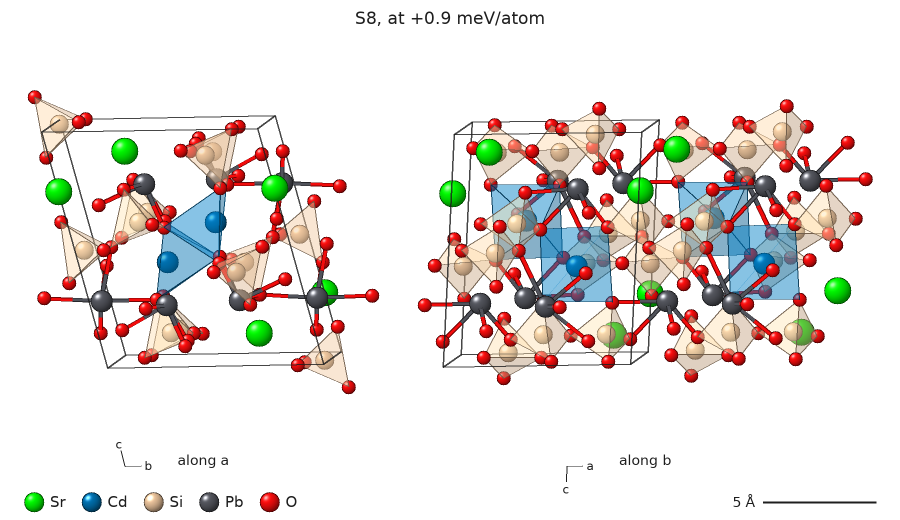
S8, at +0.9 meV/atom, seen along a (left) and along b (right), with its conventional cell outlined. Polyhedra are drawn round Cd and Si, and the bonds of Sr are left out.

S9, with 60 atoms in the cell that was calculated:
P1; a 8.426, b 9.715, c 10.843, α 104.8, β 90.2, γ 104.4
Sr 0.658 0.092 0.797
Sr 0.803 0.750 0.638
Sr 0.142 0.097 0.798
Sr 0.156 0.099 0.298
Cd 0.491 0.436 0.454
Cd 0.305 0.757 0.146
Si 0.470 0.791 0.437
Si 0.137 0.808 0.429
Si 0.900 0.093 0.061
Si 0.407 0.121 0.041
Si 0.324 0.399 0.164
Si 0.658 0.386 0.169
Si 0.990 0.815 0.949
Si 0.645 0.815 0.947
Si 0.393 0.073 0.556
Si 0.903 0.103 0.535
Si 0.810 0.380 0.649
Si 0.156 0.379 0.650
Pb 0.011 0.444 0.311
Pb 0.787 0.753 0.288
Pb 0.618 0.096 0.300
Pb 0.498 0.433 0.787
Pb 0.301 0.759 0.814
Pb 0.992 0.437 0.958
O 0.273 0.715 0.442
O 0.520 0.478 0.158
O 0.586 0.692 0.463
O 0.938 0.201 0.202
O 0.956 0.719 0.449
O 0.691 0.474 0.617
O 0.022 0.839 0.810
O 0.840 0.476 0.151
O 0.020 0.978 0.054
O 0.291 0.240 0.050
O 0.202 0.965 0.542
O 0.382 0.043 0.155
O 0.657 0.355 0.308
O 0.289 0.362 0.299
O 0.136 0.837 0.289
O 0.375 0.013 0.898
O 0.923 0.168 0.944
O 0.596 0.231 0.053
O 0.794 0.732 0.956
O 0.007 0.463 0.647
O 0.116 0.727 0.982
O 0.424 0.180 0.699
O 0.468 0.732 0.982
O 0.208 0.500 0.141
O 0.505 0.825 0.300
O 0.334 0.465 0.619
O 0.506 0.953 0.548
O 0.782 0.218 0.545
O 0.714 0.980 0.046
O 0.880 0.030 0.652
O 0.178 0.356 0.791
O 0.770 0.352 0.787
O 0.623 0.831 0.804
O 0.879 0.996 0.394
O 0.419 0.153 0.443
O 0.089 0.219 0.544
Sr has 6 or 8 O at 2.42–2.87 Å; Cd has 6 O at 2.23–2.66 Å; Si has 4 O at 1.59–1.67 Å; Pb has 4 to 6 O at 2.28–2.81 Å (uncounted ones from 2.85).
Volume 13.81 Å³/atom. Energy +0.9 meV/atom.
By those neighbours, the Sr polyhedra share edges with one another and form isolated groups and chains; no two Cd share an anion; the Si polyhedra share corners with one another and form isolated groups; the Pb polyhedra share corners and edges with one another and form isolated groups and chains. All the bonds between cations and anions together form a three-dimensional network.

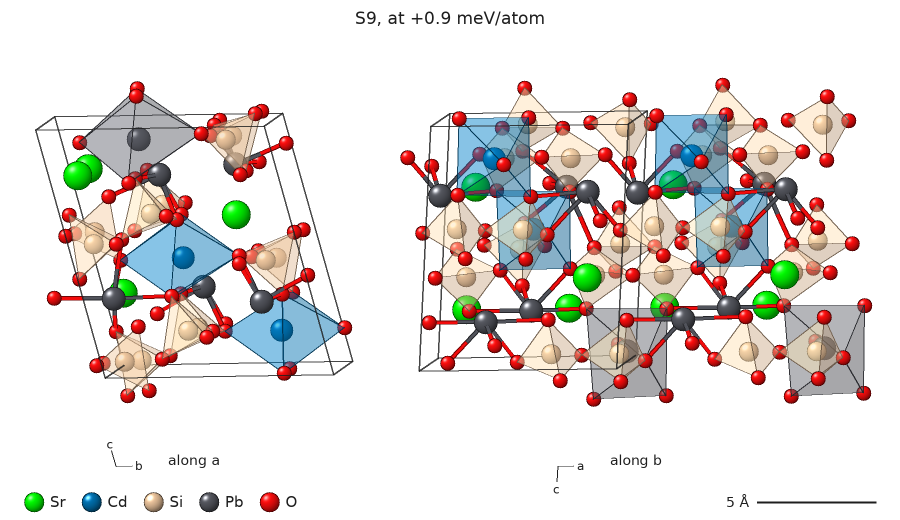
S9, at +0.9 meV/atom, seen along a (left) and along b (right), with its conventional cell outlined. Polyhedra are drawn round Cd, Si and Pb where four to nine neighbours enclose it, and the bonds of Sr are left out.

S10, with 60 atoms in the cell that was calculated:
P1; a 6.860, b 9.669, c 13.751, α 83.2, β 75.9, γ 69.7
Sr 0.351 0.097 0.567
Sr 0.701 0.750 0.918
Sr 0.835 0.098 0.328
Sr 0.365 0.100 0.070
Cd 0.681 0.766 0.416
Cd 0.509 0.442 0.983
Si 0.129 0.798 0.985
Si 0.762 0.816 0.640
Si 0.856 0.095 0.578
Si 0.346 0.112 0.815
Si 0.091 0.388 0.924
Si 0.436 0.389 0.759
Si 0.108 0.816 0.475
Si 0.771 0.815 0.153
Si 0.888 0.079 0.082
Si 0.318 0.118 0.316
Si 0.080 0.398 0.414
Si 0.433 0.383 0.244
Pb 0.873 0.445 0.644
Pb 0.336 0.760 0.749
Pb 0.832 0.103 0.840
Pb 0.509 0.441 0.480
Pb 0.861 0.440 0.148
Pb 0.341 0.760 0.252
O 0.006 0.732 0.576
O 0.193 0.474 0.823
O 0.369 0.694 0.942
O 0.932 0.199 0.632
O 0.699 0.728 0.743
O 0.844 0.477 0.968
O 0.002 0.836 0.896
O 0.506 0.481 0.659
O 0.079 0.980 0.512
O 0.125 0.223 0.885
O 0.765 0.979 0.661
O 0.514 0.033 0.885
O 0.605 0.361 0.829
O 0.209 0.356 0.503
O 0.588 0.833 0.575
O 0.285 0.007 0.755
O 0.687 0.174 0.510
O 0.426 0.231 0.731
O 0.005 0.723 0.084
O 0.202 0.474 0.315
O 0.355 0.732 0.427
O 0.951 0.191 0.135
O 0.703 0.730 0.257
O 0.843 0.505 0.460
O 0.970 0.838 0.391
O 0.501 0.468 0.141
O 0.116 0.958 0.024
O 0.090 0.240 0.374
O 0.795 0.973 0.173
O 0.484 0.044 0.385
O 0.615 0.358 0.306
O 0.224 0.365 0.009
O 0.593 0.841 0.090
O 0.249 0.010 0.261
O 0.721 0.151 0.012
O 0.410 0.225 0.225
Sr has 6 or 8 O at 2.42–2.96 Å; Cd has 5 or 6 O at 2.19–2.59 Å; Si has 4 O at 1.59–1.68 Å; Pb has 4 to 6 O at 2.29–2.72 Å (uncounted ones from 2.77).
Volume 13.82 Å³/atom. Energy +1.0 meV/atom.
By those neighbours, the Sr polyhedra share edges with one another and form isolated groups; no two Cd share an anion; the Si polyhedra share corners with one another and form isolated groups; the Pb polyhedra share corners and edges with one another and form isolated groups and chains. All the bonds between cations and anions together form a three-dimensional network.

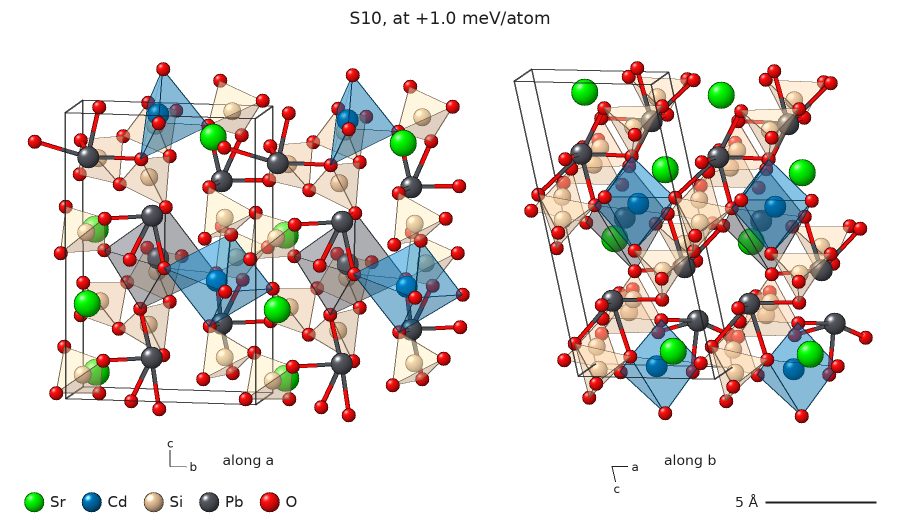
S10, at +1.0 meV/atom, seen along a (left) and along b (right), with its conventional cell outlined. Polyhedra are drawn round Cd, Si and Pb where four to nine neighbours enclose it, and the bonds of Sr are left out.

S11, with 60 atoms in the cell that was calculated:
P1; a 6.874, b 9.680, c 13.775, α 87.3, β 75.7, γ 69.2
Sr 0.553 0.099 0.432
Sr 0.554 0.750 0.082
Sr 0.045 0.449 0.520
Sr 0.537 0.101 0.930
Cd 0.551 0.763 0.583
Cd 0.052 0.439 0.018
Si 0.077 0.798 0.015
Si 0.425 0.814 0.359
Si 0.050 0.090 0.421
Si 0.545 0.112 0.184
Si 0.524 0.388 0.078
Si 0.179 0.390 0.244
Si 0.078 0.810 0.522
Si 0.417 0.815 0.847
Si 0.035 0.082 0.921
Si 0.561 0.120 0.684
Si 0.521 0.400 0.583
Si 0.186 0.388 0.756
Pb 0.690 0.444 0.355
Pb 0.908 0.760 0.248
Pb 0.069 0.103 0.161
Pb 0.705 0.439 0.853
Pb 0.895 0.763 0.749
Pb 0.086 0.099 0.663
O 0.266 0.727 0.421
O 0.338 0.475 0.179
O 0.941 0.695 0.060
O 0.871 0.197 0.370
O 0.578 0.726 0.256
O 0.683 0.477 0.033
O 0.168 0.837 0.103
O 0.021 0.480 0.345
O 0.940 0.973 0.485
O 0.655 0.224 0.116
O 0.256 0.976 0.338
O 0.456 0.033 0.115
O 0.035 0.364 0.174
O 0.430 0.363 0.495
O 0.575 0.835 0.426
O 0.709 0.007 0.244
O 0.140 0.168 0.491
O 0.346 0.230 0.269
O 0.273 0.723 0.915
O 0.328 0.478 0.684
O 0.921 0.721 0.567
O 0.855 0.194 0.872
O 0.565 0.734 0.741
O 0.659 0.504 0.539
O 0.191 0.834 0.606
O 0.035 0.472 0.860
O 0.930 0.959 0.977
O 0.665 0.240 0.622
O 0.239 0.977 0.832
O 0.467 0.045 0.615
O 0.030 0.364 0.693
O 0.412 0.365 0.993
O 0.575 0.836 0.909
O 0.728 0.009 0.740
O 0.128 0.156 0.991
O 0.365 0.230 0.775
Sr has 6 or 8 O at 2.42–2.94 Å; Cd has 6 O at 2.21–2.62 Å; Si has 4 O at 1.60–1.67 Å; Pb has 4 to 6 O at 2.26–2.84 Å (uncounted ones from 2.72).
Volume 13.83 Å³/atom. Energy +1.1 meV/atom.
By those neighbours, the Sr polyhedra share edges with one another and form isolated groups; no two Cd share an anion; the Si polyhedra share corners with one another and form isolated groups; the Pb polyhedra share corners with one another and form isolated groups. All the bonds between cations and anions together form a three-dimensional network.

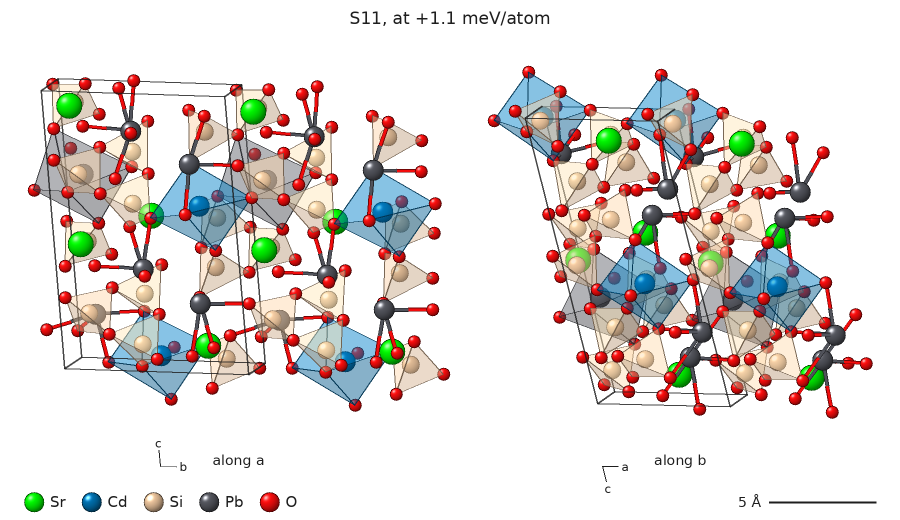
S11, at +1.1 meV/atom, seen along a (left) and along b (right), with its conventional cell outlined. Polyhedra are drawn round Cd, Si and Pb where four to nine neighbours enclose it, and the bonds of Sr are left out.

S12, with 60 atoms in the cell that was calculated:
P1; a 8.433, b 9.684, c 10.885, α 108.1, β 90.2, γ 100.5
Sr 0.990 0.999 0.250
Sr 0.170 0.659 0.736
Sr 0.495 0.997 0.750
Sr 0.329 0.339 0.761
Cd 0.824 0.342 0.262
Cd 0.677 0.654 0.235
Si 0.522 0.700 0.966
Si 0.860 0.706 0.974
Si 0.743 0.980 0.985
Si 0.250 0.011 0.019
Si 0.980 0.296 0.529
Si 0.642 0.294 0.528
Si 0.024 0.703 0.447
Si 0.371 0.717 0.461
Si 0.243 0.987 0.480
Si 0.752 0.020 0.515
Si 0.477 0.291 0.046
Si 0.131 0.283 0.039
Pb 0.318 0.343 0.414
Pb 0.182 0.656 0.084
Pb 0.024 0.001 0.749
Pb 0.813 0.337 0.929
Pb 0.686 0.663 0.569
Pb 0.531 0.999 0.250
O 0.185 0.627 0.407
O 0.828 0.382 0.581
O 0.352 0.607 0.892
O 0.759 0.086 0.897
O 0.997 0.619 0.905
O 0.643 0.390 0.125
O 0.001 0.736 0.600
O 0.505 0.383 0.594
O 0.071 0.866 0.422
O 0.931 0.135 0.556
O 0.875 0.868 0.948
O 0.237 0.939 0.864
O 0.623 0.265 0.374
O 0.501 0.259 0.893
O 0.881 0.731 0.127
O 0.219 0.900 0.102
O 0.758 0.061 0.138
O 0.624 0.136 0.561
O 0.675 0.617 0.916
O 0.319 0.371 0.089
O 0.858 0.603 0.369
O 0.258 0.100 0.399
O 0.509 0.634 0.388
O 0.149 0.390 0.604
O 0.510 0.730 0.119
O 0.994 0.369 0.110
O 0.567 0.861 0.937
O 0.425 0.128 0.070
O 0.380 0.880 0.441
O 0.736 0.939 0.362
O 0.107 0.259 0.887
O 0.994 0.267 0.376
O 0.396 0.736 0.613
O 0.725 0.915 0.604
O 0.255 0.059 0.636
O 0.118 0.123 0.067
Sr has 6 or 8 O at 2.42–2.91 Å; Cd has 6 O at 2.23–2.63 Å; Si has 4 O at 1.60–1.67 Å; Pb has 4 to 6 O at 2.27–2.85 Å (uncounted ones from 2.77).
Volume 13.82 Å³/atom. Energy +1.2 meV/atom.
By those neighbours, the Sr polyhedra share edges with one another and form isolated groups and chains; the Cd polyhedra share edges with one another and form isolated groups; the Si polyhedra share corners with one another and form isolated groups; the Pb polyhedra share corners and edges with one another and form isolated groups. All the bonds between cations and anions together form a three-dimensional network.

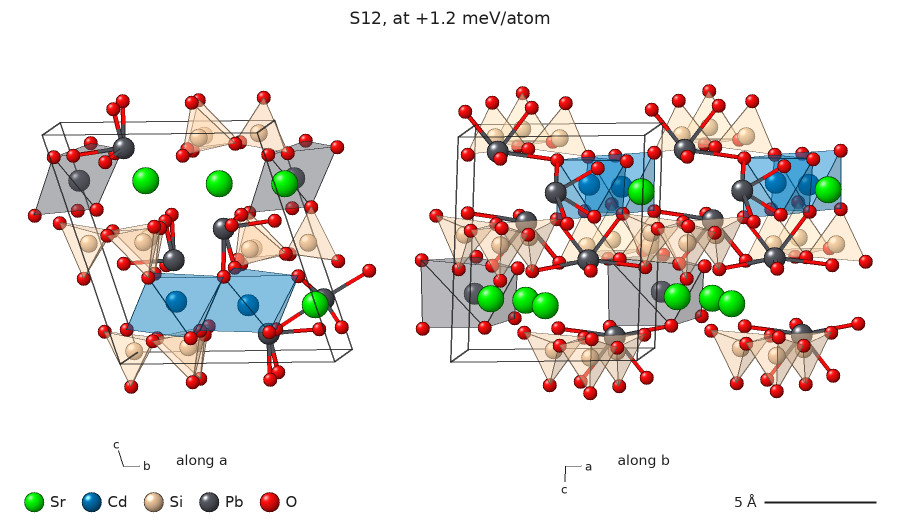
S12, at +1.2 meV/atom, seen along a (left) and along b (right), with its conventional cell outlined. Polyhedra are drawn round Cd, Si and Pb where four to nine neighbours enclose it, and the bonds of Sr are left out.

S13, with 60 atoms in the cell that was calculated:
P1; a 8.434, b 9.684, c 10.883, α 108.1, β 90.2, γ 100.5
Sr 0.006 0.000 0.750
Sr 0.997 0.999 0.250
Sr 0.830 0.340 0.263
Sr 0.672 0.661 0.237
Cd 0.173 0.655 0.735
Cd 0.320 0.343 0.763
Si 0.524 0.705 0.949
Si 0.870 0.717 0.960
Si 0.747 0.987 0.980
Si 0.253 0.021 0.015
Si 0.977 0.293 0.548
Si 0.631 0.282 0.539
Si 0.019 0.703 0.469
Si 0.357 0.706 0.472
Si 0.243 0.980 0.485
Si 0.754 0.012 0.519
Si 0.477 0.299 0.032
Si 0.138 0.294 0.027
Pb 0.315 0.337 0.430
Pb 0.187 0.663 0.069
Pb 0.815 0.343 0.915
Pb 0.679 0.656 0.584
Pb 0.526 0.001 0.248
Pb 0.465 0.000 0.750
O 0.171 0.618 0.417
O 0.818 0.371 0.590
O 0.357 0.607 0.870
O 0.778 0.100 0.898
O 0.007 0.631 0.888
O 0.646 0.391 0.107
O 0.005 0.734 0.622
O 0.492 0.365 0.610
O 0.066 0.863 0.439
O 0.928 0.131 0.575
O 0.881 0.877 0.934
O 0.237 0.940 0.862
O 0.605 0.263 0.387
O 0.490 0.270 0.879
O 0.894 0.739 0.112
O 0.225 0.915 0.103
O 0.760 0.060 0.135
O 0.620 0.120 0.561
O 0.683 0.628 0.907
O 0.324 0.382 0.083
O 0.850 0.608 0.394
O 0.259 0.086 0.397
O 0.494 0.620 0.405
O 0.142 0.393 0.627
O 0.500 0.736 0.102
O 0.003 0.383 0.094
O 0.573 0.869 0.927
O 0.430 0.137 0.059
O 0.373 0.866 0.444
O 0.742 0.940 0.364
O 0.118 0.265 0.874
O 0.999 0.258 0.395
O 0.376 0.731 0.626
O 0.740 0.899 0.600
O 0.259 0.062 0.638
O 0.122 0.135 0.059
Sr has 6 or 8 O at 2.42–2.90 Å; Cd has 6 O at 2.22–2.63 Å; Si has 4 O at 1.60–1.67 Å; Pb has 4 to 6 O at 2.26–2.87 Å (uncounted ones from 2.78).
Volume 13.82 Å³/atom. Energy +1.2 meV/atom.
By those neighbours, the Sr polyhedra share edges with one another and form isolated groups and chains; the Cd polyhedra share edges with one another and form isolated groups; the Si polyhedra share corners with one another and form isolated groups; the Pb polyhedra share corners and edges with one another and form isolated groups. All the bonds between cations and anions together form a three-dimensional network.

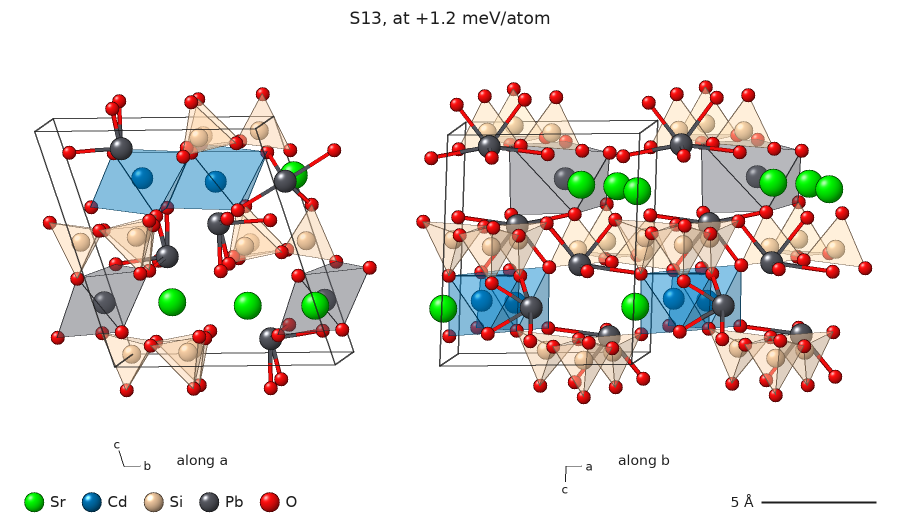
S13, at +1.2 meV/atom, seen along a (left) and along b (right), with its conventional cell outlined. Polyhedra are drawn round Cd, Si and Pb where four to nine neighbours enclose it, and the bonds of Sr are left out.

S14, with 60 atoms in the cell that was calculated:
P1; a 8.436, b 9.686, c 10.878, α 104.7, β 90.2, γ 104.5
Sr 0.144 0.098 0.803
Sr 0.809 0.756 0.643
Sr 0.643 0.098 0.299
Sr 0.491 0.439 0.456
Cd 0.001 0.445 0.958
Cd 0.304 0.752 0.141
Si 0.482 0.805 0.433
Si 0.146 0.808 0.432
Si 0.394 0.082 0.556
Si 0.901 0.112 0.544
Si 0.820 0.392 0.665
Si 0.155 0.385 0.669
Si 0.982 0.802 0.950
Si 0.640 0.809 0.948
Si 0.894 0.080 0.063
Si 0.402 0.114 0.038
Si 0.324 0.396 0.146
Si 0.664 0.383 0.154
Pb 0.501 0.434 0.803
Pb 0.796 0.759 0.296
Pb 0.177 0.094 0.295
Pb 0.007 0.438 0.291
Pb 0.297 0.755 0.809
Pb 0.681 0.099 0.804
O 0.288 0.720 0.442
O 0.015 0.474 0.656
O 0.604 0.711 0.461
O 0.417 0.188 0.698
O 0.965 0.721 0.454
O 0.208 0.495 0.117
O 0.022 0.834 0.814
O 0.335 0.471 0.644
O 0.012 0.964 0.057
O 0.785 0.231 0.557
O 0.207 0.967 0.542
O 0.878 0.032 0.658
O 0.164 0.362 0.811
O 0.795 0.363 0.805
O 0.142 0.835 0.291
O 0.363 0.002 0.900
O 0.419 0.162 0.443
O 0.089 0.224 0.563
O 0.784 0.722 0.953
O 0.522 0.472 0.145
O 0.099 0.704 0.981
O 0.920 0.191 0.201
O 0.460 0.723 0.976
O 0.698 0.485 0.638
O 0.512 0.833 0.294
O 0.844 0.466 0.122
O 0.513 0.966 0.540
O 0.290 0.234 0.039
O 0.706 0.968 0.057
O 0.377 0.041 0.156
O 0.679 0.364 0.296
O 0.283 0.363 0.282
O 0.625 0.832 0.808
O 0.861 0.005 0.403
O 0.916 0.151 0.944
O 0.592 0.220 0.051
Sr has 6 or 8 O at 2.41–2.91 Å; Cd has 5 or 6 O at 2.23–2.67 Å (uncounted ones from 2.73); Si has 4 O at 1.60–1.67 Å; Pb has 4 or 5 O at 2.26–2.83 Å (uncounted ones from 2.76).
Volume 13.84 Å³/atom. Energy +1.2 meV/atom.
By those neighbours, the Sr polyhedra share edges with one another and form isolated groups; the Cd polyhedra share edges with one another and form isolated groups; the Si polyhedra share corners with one another and form isolated groups; the Pb polyhedra share corners with one another and form isolated groups. All the bonds between cations and anions together form a three-dimensional network.

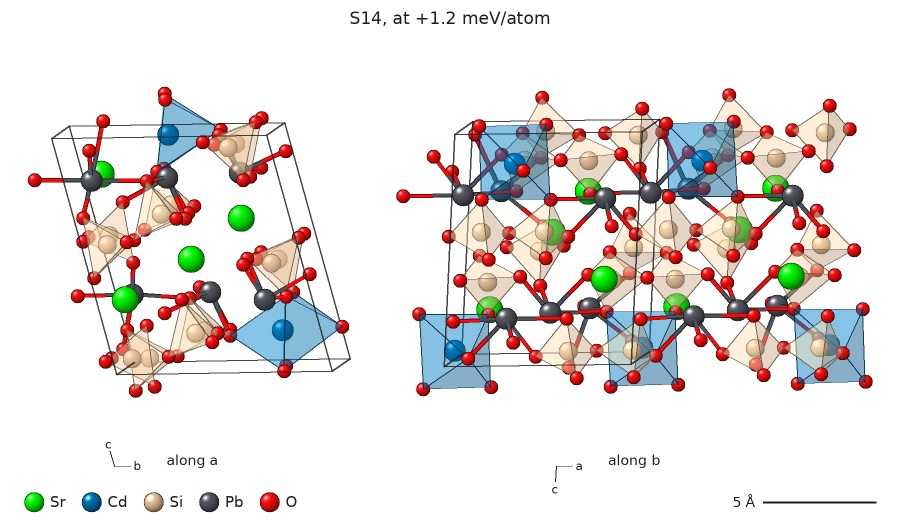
S14, at +1.2 meV/atom, seen along a (left) and along b (right), with its conventional cell outlined. Polyhedra are drawn round Cd and Si, and the bonds of Sr are left out.

S15, with 60 atoms in the cell that was calculated:
P1; a 8.486, b 9.626, c 10.746, α 72.4, β 90.0, γ 79.6
Sr 0.644 0.087 0.422
Sr 0.160 0.082 0.418
Sr 0.481 0.734 0.437
Sr 0.665 0.082 0.930
Cd 0.327 0.420 0.400
Cd 0.834 0.419 0.902
Si 0.124 0.780 0.226
Si 0.911 0.069 0.180
Si 0.683 0.371 0.631
Si 0.786 0.793 0.285
Si 0.901 0.091 0.652
Si 0.022 0.365 0.629
Si 0.626 0.787 0.785
Si 0.416 0.076 0.668
Si 0.177 0.369 0.129
Si 0.291 0.801 0.714
Si 0.405 0.089 0.157
Si 0.517 0.371 0.130
Pb 0.967 0.733 0.591
Pb 0.831 0.430 0.238
Pb 0.978 0.737 0.943
Pb 0.467 0.741 0.079
Pb 0.136 0.086 0.918
Pb 0.344 0.420 0.739
O 0.788 0.683 0.761
O 0.077 0.947 0.250
O 0.752 0.815 0.426
O 0.286 0.967 0.729
O 0.379 0.167 0.517
O 0.139 0.818 0.070
O 0.154 0.350 0.282
O 0.009 0.455 0.048
O 0.163 0.446 0.561
O 0.269 0.817 0.562
O 0.968 0.703 0.276
O 0.836 0.453 0.575
O 0.915 0.018 0.808
O 0.728 0.209 0.602
O 0.874 0.170 0.275
O 0.040 0.345 0.784
O 0.033 0.203 0.605
O 0.921 0.984 0.562
O 0.284 0.679 0.307
O 0.640 0.825 0.920
O 0.155 0.720 0.793
O 0.780 0.960 0.181
O 0.913 0.157 0.027
O 0.583 0.951 0.670
O 0.670 0.344 0.785
O 0.514 0.463 0.556
O 0.655 0.454 0.055
O 0.657 0.709 0.245
O 0.472 0.708 0.774
O 0.330 0.452 0.076
O 0.422 0.010 0.311
O 0.228 0.202 0.113
O 0.425 0.173 0.765
O 0.539 0.356 0.284
O 0.534 0.206 0.111
O 0.431 0.986 0.065
Sr has 6 or 8 O at 2.41–2.74 Å; Cd has 6 O at 2.22–2.49 Å; Si has 4 O at 1.59–1.68 Å; Pb has 3 to 5 O at 2.22–2.74 Å (uncounted ones from 2.75).
Volume 13.70 Å³/atom. Energy +1.2 meV/atom.
By those neighbours, the Sr polyhedra share edges with one another and form isolated groups and chains; no two Cd share an anion; the Si polyhedra share corners with one another and form isolated groups; the Pb polyhedra share corners and edges with one another and form isolated groups. All the bonds between cations and anions together form a three-dimensional network.

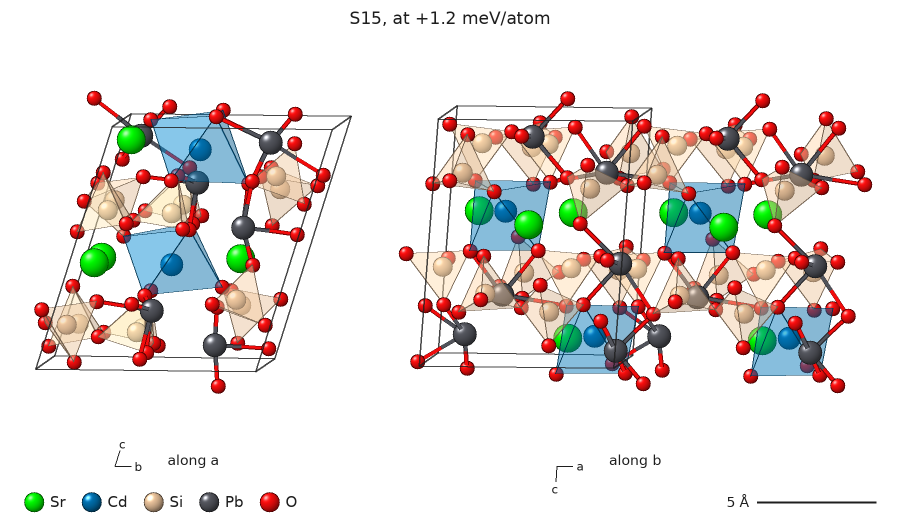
S15, at +1.2 meV/atom, seen along a (left) and along b (right), with its conventional cell outlined. Polyhedra are drawn round Cd and Si, and the bonds of Sr are left out.

S16, with 60 atoms in the cell that was calculated:
P1; a 6.860, b 9.668, c 13.741, α 83.1, β 75.9, γ 69.7
Sr 0.849 0.101 0.832
Sr 0.694 0.753 0.919
Sr 0.837 0.099 0.329
Sr 0.367 0.101 0.070
Cd 0.692 0.758 0.417
Cd 0.520 0.431 0.984
Si 0.124 0.801 0.984
Si 0.768 0.812 0.642
Si 0.854 0.091 0.584
Si 0.342 0.109 0.821
Si 0.091 0.389 0.924
Si 0.440 0.386 0.759
Si 0.109 0.815 0.476
Si 0.770 0.816 0.154
Si 0.883 0.083 0.083
Si 0.314 0.121 0.316
Si 0.073 0.401 0.414
Si 0.432 0.385 0.245
Pb 0.869 0.441 0.650
Pb 0.331 0.757 0.755
Pb 0.368 0.095 0.560
Pb 0.499 0.448 0.482
Pb 0.863 0.440 0.148
Pb 0.345 0.760 0.251
O 0.012 0.729 0.577
O 0.197 0.472 0.823
O 0.363 0.697 0.940
O 0.914 0.196 0.644
O 0.702 0.722 0.743
O 0.845 0.479 0.969
O 0.996 0.838 0.895
O 0.506 0.475 0.658
O 0.074 0.981 0.513
O 0.117 0.226 0.886
O 0.775 0.972 0.668
O 0.510 0.030 0.889
O 0.613 0.365 0.826
O 0.200 0.359 0.503
O 0.599 0.836 0.573
O 0.265 0.005 0.767
O 0.686 0.169 0.514
O 0.431 0.225 0.737
O 0.003 0.726 0.084
O 0.199 0.476 0.315
O 0.358 0.733 0.429
O 0.952 0.191 0.138
O 0.705 0.731 0.258
O 0.836 0.506 0.458
O 0.975 0.837 0.391
O 0.501 0.469 0.142
O 0.109 0.962 0.024
O 0.085 0.242 0.373
O 0.793 0.975 0.174
O 0.480 0.050 0.387
O 0.613 0.358 0.308
O 0.226 0.364 0.009
O 0.590 0.841 0.093
O 0.251 0.010 0.263
O 0.715 0.159 0.015
O 0.408 0.227 0.226
Sr has 6 or 8 O at 2.42–2.93 Å; Cd has 5 or 6 O at 2.20–2.55 Å; Si has 4 O at 1.59–1.68 Å; Pb has 4 to 6 O at 2.29–2.71 Å (uncounted ones from 2.79).
Volume 13.80 Å³/atom. Energy +1.3 meV/atom.
By those neighbours, the Sr polyhedra share edges with one another and form isolated groups; no two Cd share an anion; the Si polyhedra share corners with one another and form isolated groups; the Pb polyhedra share corners and edges with one another and form isolated groups and chains. All the bonds between cations and anions together form a three-dimensional network.

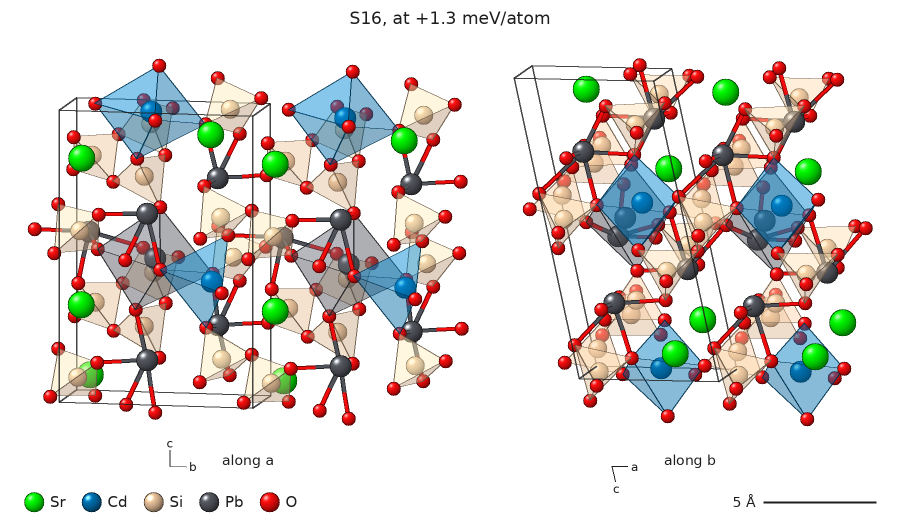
S16, at +1.3 meV/atom, seen along a (left) and along b (right), with its conventional cell outlined. Polyhedra are drawn round Cd, Si and Pb where four to nine neighbours enclose it, and the bonds of Sr are left out.

S37, with 60 atoms in the cell that was calculated:
P-1; a 8.428, b 10.109, c 10.764, α 111.2, β 90.2, γ 100.0
Sr 2i 0.495 0.995 0.247
Sr 2i 0.997 0.007 0.756
Cd 2i 0.692 0.707 0.560
Si 2i 0.363 0.717 0.372
Si 2i 0.020 0.716 0.367
Si 2i 0.748 0.996 0.005
Si 2i 0.139 0.279 0.149
Si 2i 0.474 0.279 0.152
Si 2i 0.245 0.985 0.512
Pb 2i 0.827 0.341 0.293
Pb 2i 0.666 0.650 0.219
Pb 2i 0.821 0.344 0.939
O 2i 0.175 0.636 0.369
O 2i 0.000 0.360 0.126
O 2i 0.503 0.635 0.392
O 2i 0.767 0.087 0.163
O 2i 0.848 0.629 0.385
O 2i 0.324 0.361 0.144
O 2i 0.886 0.746 0.713
O 2i 0.645 0.367 0.135
O 2i 0.877 0.882 0.973
O 2i 0.068 0.873 0.493
O 2i 0.234 0.914 0.092
O 2i 0.487 0.252 0.289
O 2i 0.607 0.255 0.766
O 2i 0.004 0.743 0.229
O 2i 0.733 0.905 0.336
O 2i 0.428 0.119 0.028
O 2i 0.376 0.875 0.497
O 2i 0.741 0.949 0.602
Sr has 8 O at 2.48–2.88 Å; Cd has 5 O at 2.20–2.29 Å; Si has 4 O at 1.59–1.67 Å; Pb has 5 O at 2.34–2.70 Å.
Volume 13.99 Å³/atom. Energy +2.7 meV/atom.
By those neighbours, the Sr polyhedra share edges with one another and form chains; no two Cd share an anion; the Si polyhedra share corners with one another and form isolated groups; the Pb polyhedra share corners and edges with one another and form isolated groups. All the bonds between cations and anions together form a three-dimensional network.

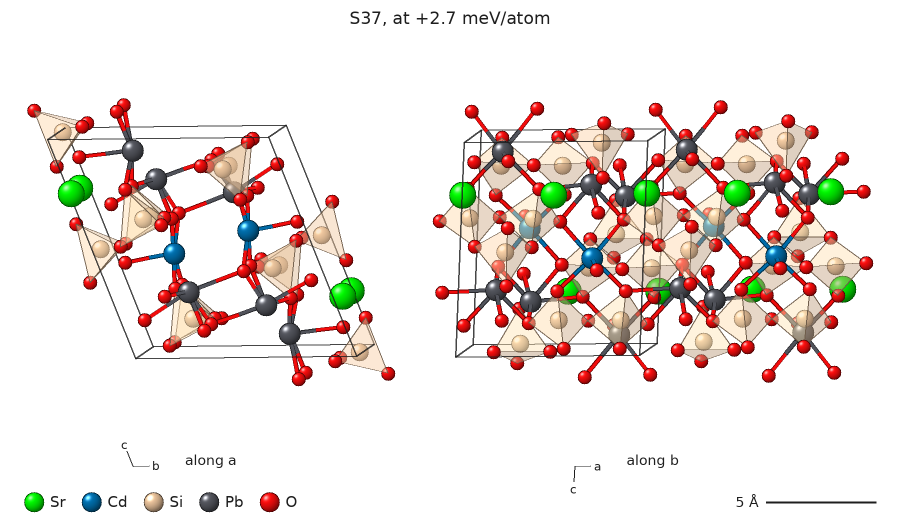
S37, at +2.7 meV/atom, seen along a (left) and along b (right), with its conventional cell outlined. Polyhedra are drawn round Si, and the bonds of Sr are left out.

S435, with 60 atoms in the cell that was calculated:
P1; a 6.851, b 9.684, c 13.828, α 87.5, β 75.9, γ 69.3
Sr 0.850 0.091 0.124
Sr 0.342 0.084 0.372
Sr 0.834 0.108 0.634
Sr 0.341 0.082 0.874
Cd 0.862 0.418 0.478
Cd 0.842 0.415 0.977
Si 0.782 0.787 0.422
Si 0.865 0.069 0.387
Si 0.335 0.378 0.037
Si 0.128 0.800 0.258
Si 0.364 0.093 0.129
Si 0.996 0.369 0.204
Si 0.787 0.787 0.924
Si 0.857 0.070 0.886
Si 0.346 0.364 0.527
Si 0.125 0.812 0.753
Si 0.368 0.084 0.625
Si 0.005 0.372 0.701
Pb 0.719 0.737 0.197
Pb 0.527 0.420 0.306
Pb 0.353 0.736 0.035
Pb 0.714 0.736 0.697
Pb 0.302 0.466 0.805
Pb 0.349 0.743 0.529
O 0.214 0.361 0.953
O 0.591 0.823 0.366
O 0.998 0.838 0.172
O 0.095 0.956 0.314
O 0.933 0.166 0.452
O 0.784 0.946 0.459
O 0.224 0.343 0.446
O 0.507 0.451 0.481
O 0.850 0.447 0.311
O 0.374 0.707 0.204
O 0.021 0.709 0.346
O 0.151 0.455 0.140
O 0.271 0.018 0.060
O 0.471 0.211 0.067
O 0.695 0.155 0.322
O 0.928 0.171 0.948
O 0.167 0.204 0.219
O 0.538 0.990 0.185
O 0.736 0.682 0.512
O 0.600 0.826 0.866
O 0.989 0.847 0.671
O 0.094 0.963 0.813
O 0.486 0.473 0.998
O 0.797 0.943 0.963
O 0.964 0.448 0.809
O 0.835 0.352 0.141
O 0.749 0.676 0.010
O 0.368 0.712 0.702
O 0.031 0.714 0.844
O 0.172 0.449 0.630
O 0.284 0.001 0.555
O 0.478 0.200 0.564
O 0.683 0.142 0.824
O 0.820 0.377 0.649
O 0.159 0.197 0.707
O 0.533 0.985 0.686
Sr has 7 or 8 O at 2.43–2.89 Å; Cd has 6 O at 2.25–2.42 Å; Si has 4 O at 1.58–1.69 Å; Pb has 3 to 6 O at 2.29–2.83 Å (uncounted ones from 2.80).
Volume 13.86 Å³/atom. Energy +14.0 meV/atom.
By those neighbours, the Sr polyhedra share edges with one another and form chains; no two Cd share an anion; the Si polyhedra share corners with one another and form isolated groups; the Pb polyhedra share corners and edges with one another and form isolated groups and sheets. All the bonds between cations and anions together form a three-dimensional network.

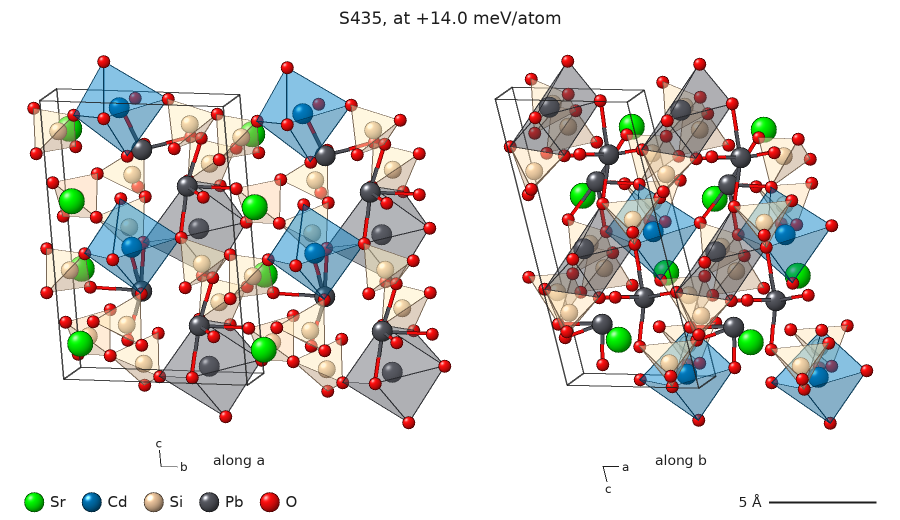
S435, at +14.0 meV/atom, seen along a (left) and along b (right), with its conventional cell outlined. Polyhedra are drawn round Cd, Si and Pb where four to nine neighbours enclose it, and the bonds of Sr are left out.

S614, with 60 atoms in the cell that was calculated:
P-1; a 9.293, b 10.510, c 10.527, α 89.8, β 67.1, γ 67.0
Sr 2i 0.237 0.020 0.459
Sr 2i 0.406 0.640 0.189
Cd 2i 0.918 0.694 0.137
Si 2i 0.173 0.748 0.537
Si 2i 0.653 0.040 0.264
Si 2i 0.493 0.908 0.125
Si 2i 0.991 0.624 0.407
Si 2i 0.818 0.434 0.215
Si 2i 0.350 0.703 0.910
Pb 2i 0.584 0.664 0.507
Pb 2i 0.074 0.995 0.147
Pb 2i 0.232 0.321 0.167
O 2i 0.106 0.700 0.430
O 2i 0.520 0.986 0.242
O 2i 0.363 0.727 0.430
O 2i 0.201 0.757 0.067
O 2i 0.637 0.750 0.067
O 2i 0.155 0.084 0.790
O 2i 0.304 0.914 0.209
O 2i 0.427 0.898 0.574
O 2i 0.045 0.910 0.610
O 2i 0.537 0.613 0.907
O 1d 0.500 0.000 0.000
O 2i 0.659 0.163 0.170
O 2i 0.829 0.353 0.346
O 1g 0.000 0.500 0.500
O 2i 0.674 0.410 0.178
O 2i 0.005 0.368 0.086
O 2i 0.917 0.441 0.758
O 2i 0.258 0.401 0.731
O 2i 0.799 0.743 0.465
Sr has 7 or 8 O at 2.47–2.82 Å; Cd has 4 O at 2.19–2.28 Å; Si has 4 O at 1.59–1.65 Å; Pb has 4 O at 2.25–2.45 Å.
Volume 14.30 Å³/atom. Energy +17.4 meV/atom.
By those neighbours, the Sr polyhedra share edges with one another and form chains; no two Cd share an anion; the Si polyhedra share corners with one another and form chains; no two Pb share an anion. All the bonds between cations and anions together form a three-dimensional network.

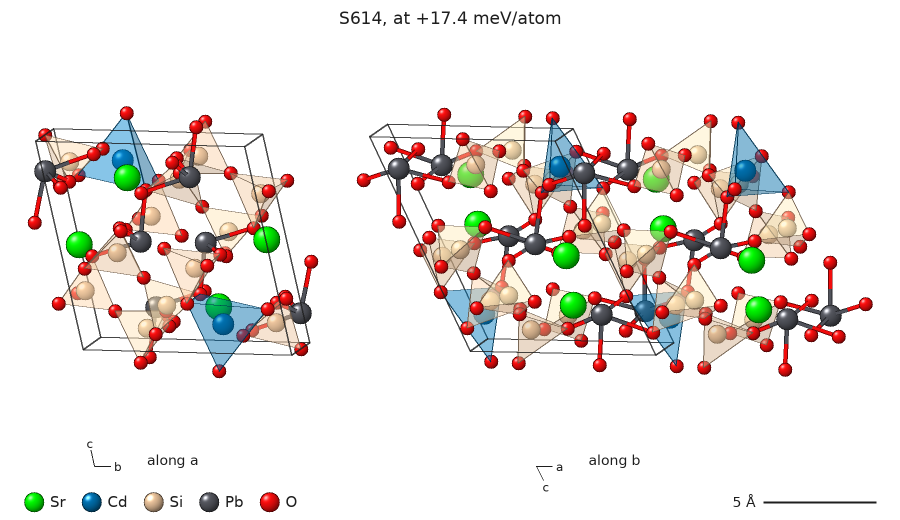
S614, at +17.4 meV/atom, seen along a (left) and along b (right), with its conventional cell outlined. Polyhedra are drawn round Cd and Si, and the bonds of Sr are left out.

The lowest state's formation energy from the elements is -2.713 eV per atom. It lies at +7.9 meV/atom against the lowest mixture of the competing phases that were tried. At 0 K in this potential, Sr2CdSi6Pb3O18 is unstable against decomposition into SiO2, CdSiO3, SrSiO3 and CdSi6Pb8O21. In this potential, at 100, 200, 300, 450, 600, 750 and 900 K Sr2CdSi6Pb3O18 is unstable, and would split into CdSi6Pb8O21, CdSiO3, SiO2 and SrSiO3.
